# Absorption with the atoms in motion: Nb5Ag3Cl28, polymorph S2

The nominal charges in Nb5Ag3Cl28 are Nb +5, Ag +1 and Cl -1.

## Absorption with the atoms in motion, of Nb5Ag3Cl28 in polymorph S2

Structure: S2 (P1), 36 atoms

Displacing a supercell's atoms lets light drive transitions that the static crystal forbids, by momentum or by symmetry, and it shifts and smears the allowed ones. So the independent-particle spectrum of the main supercell of 72 atoms, from the calculation of the gap against temperature, is compared at rest and as displaced for 300 K. Each is VASP's, in r²SCAN+rVV10 at the held density, on a 3×3×2 mesh of 9 distinct wave vectors, with Gaussians of 0.1 eV. It is used up to 5.69 eV, within which the empty bands cover every transition. The density comes from one wave vector and the mesh need not have the crystal's symmetry, so directions that should be alike can differ a little.

### At rest

The least gap on the mesh is 1.6891 eV. VASP printed these diagonal components:

```
  frequency dependent IMAGINARY DIELECTRIC FUNCTION (independent particle, no local field effects) density-density
     E(ev)      X         Y         Z
    1.000000    0.000000    0.000000    0.000000
    1.100000    0.000000    0.000000    0.000000
    1.200000    0.000000    0.000000    0.000000
    1.300000    0.000000    0.000000    0.000000
    1.400000    0.000008    0.000027    0.000002
    1.500000    0.001682    0.004516    0.000473
    1.600000    0.059402    0.121529    0.020377
    1.700000    0.447962    0.730320    0.182660
    1.800000    1.086410    1.736837    0.501503
    1.900000    1.541127    2.571835    1.028159
    2.000000    1.878352    3.025162    1.882296
    2.100000    2.165716    2.711693    2.655234
    2.200000    2.328182    2.307842    3.462479
    2.300000    1.820090    2.017260    3.371341
    2.400000    1.392325    1.606894    2.585947
    2.500000    1.140312    1.515187    2.126905
    2.600000    1.255121    1.835693    2.328710
    2.700000    1.712180    2.330447    2.982333
    2.800000    2.497410    3.291640    3.383698
    2.900000    3.803261    4.137623    3.821984
    3.000000    5.026943    4.544947    4.335566
    3.100000    5.742558    5.043181    4.753486
    3.200000    6.600492    5.275036    5.361552
    3.300000    7.152639    5.345502    5.883487
    3.400000    7.036401    5.267664    5.639400
    3.500000    6.657908    5.078572    5.038397
    3.600000    6.245482    4.724350    4.753681
    3.700000    5.429528    4.289892    4.203217
    3.800000    4.556831    3.674465    3.339234
    3.900000    3.904221    2.987531    2.758788
    4.000000    3.410917    2.524381    2.575861
    4.100000    2.929112    2.315696    2.540837
    4.200000    2.506314    2.108974    2.430927
    4.300000    2.153552    2.029140    2.321232
    4.400000    2.000255    1.920000    2.144406
    4.500000    1.801103    1.819535    1.929192
    4.600000    1.598177    1.846412    1.755553
    4.700000    1.483266    1.862228    1.570733
    4.800000    1.456965    1.726378    1.397102
    4.900000    1.404529    1.609418    1.301442
    5.000000    1.336342    1.512662    1.255533
    5.100000    1.284159    1.535087    1.261688
    5.200000    1.218072    1.657462    1.386558
    5.300000    1.157898    1.669572    1.537870
    5.400000    1.319634    1.830998    1.767130
    5.500000    1.808032    2.351859    2.250991
    5.600000    2.243645    2.847167    2.738679
```

### At 300 K, pattern 1, forward

The least gap on the mesh is 1.3935 eV. VASP printed these diagonal components:

```
  frequency dependent IMAGINARY DIELECTRIC FUNCTION (independent particle, no local field effects) density-density
     E(ev)      X         Y         Z
    1.000000    0.000000    0.000000    0.000000
    1.100000    0.000005    0.000003    0.000004
    1.200000    0.000818    0.000656    0.000678
    1.300000    0.022765    0.019513    0.018181
    1.400000    0.138709    0.120141    0.105066
    1.500000    0.403649    0.336530    0.344566
    1.600000    0.926547    0.743897    0.953948
    1.700000    1.262861    1.267611    1.652844
    1.800000    1.307053    1.758758    2.127166
    1.900000    1.279284    2.219303    2.361291
    2.000000    1.264257    2.334054    2.356427
    2.100000    1.244143    2.269348    2.280517
    2.200000    1.432722    2.134752    2.208057
    2.300000    1.613640    1.785204    2.366789
    2.400000    1.671570    1.637236    2.403835
    2.500000    1.752406    1.751344    2.220654
    2.600000    2.156503    2.028083    2.390498
    2.700000    2.673468    2.344012    3.060605
    2.800000    3.458450    2.708511    3.438798
    2.900000    4.329581    3.360137    3.671481
    3.000000    5.223573    4.130998    3.882167
    3.100000    5.843309    4.458578    4.034421
    3.200000    5.897580    4.586704    4.380254
    3.300000    5.936496    4.583868    4.794839
    3.400000    5.861528    4.514402    4.915009
    3.500000    5.407402    4.534187    4.732731
    3.600000    4.897263    4.462663    4.397314
    3.700000    4.387616    4.216329    3.828845
    3.800000    4.040680    3.821345    3.457057
    3.900000    3.701749    3.449343    3.126168
    4.000000    3.260012    3.034719    2.745381
    4.100000    2.818031    2.783229    2.674641
    4.200000    2.641453    2.662344    2.681351
    4.300000    2.432847    2.577095    2.408726
    4.400000    2.204134    2.395997    2.104422
    4.500000    2.046050    2.190689    1.978200
    4.600000    1.875310    2.088414    1.890256
    4.700000    1.878577    2.140030    1.787076
    4.800000    1.951894    2.203527    1.727154
    4.900000    1.747050    2.009890    1.585523
    5.000000    1.672983    1.801027    1.509496
    5.100000    1.811895    1.859589    1.632059
    5.200000    2.160765    2.152096    1.928631
    5.300000    2.464756    2.388885    2.057072
    5.400000    2.596397    2.568451    2.183028
    5.500000    2.431352    2.628441    2.348702
    5.600000    2.370291    2.601998    2.560618
```

### At 300 K, pattern 1, reversed

The least gap on the mesh is 1.4250 eV. VASP printed these diagonal components:

```
  frequency dependent IMAGINARY DIELECTRIC FUNCTION (independent particle, no local field effects) density-density
     E(ev)      X         Y         Z
    1.000000    0.000000    0.000000    0.000000
    1.100000    0.000000    0.000000    0.000000
    1.200000    0.000080    0.000053    0.000038
    1.300000    0.004761    0.004009    0.003485
    1.400000    0.061421    0.059494    0.062864
    1.500000    0.250699    0.264359    0.289113
    1.600000    0.425970    0.579177    0.433514
    1.700000    0.634704    1.003240    0.466334
    1.800000    1.076069    1.648664    0.886285
    1.900000    1.655550    1.998511    1.548535
    2.000000    2.146548    2.338779    1.982076
    2.100000    1.820076    2.582879    2.091911
    2.200000    1.661587    2.488937    2.181293
    2.300000    1.683002    2.217097    2.631057
    2.400000    1.932509    2.360204    3.283551
    2.500000    2.505861    3.022695    3.835937
    2.600000    3.251738    3.710339    4.707411
    2.700000    4.052653    4.092928    5.046388
    2.800000    4.736671    4.297711    5.059573
    2.900000    5.204545    4.558610    5.438167
    3.000000    5.496524    4.789457    5.532150
    3.100000    5.470904    4.893363    5.248606
    3.200000    5.670294    5.160694    4.893228
    3.300000    5.957810    5.355250    4.759120
    3.400000    6.029229    5.037215    4.623377
    3.500000    5.600039    4.651188    4.158164
    3.600000    4.839764    4.178908    3.541606
    3.700000    4.166369    3.761518    3.242522
    3.800000    3.730775    3.279385    3.036960
    3.900000    3.282508    2.861480    2.718289
    4.000000    2.882699    2.554485    2.405138
    4.100000    2.504802    2.231849    2.258826
    4.200000    2.210982    2.020624    2.173627
    4.300000    2.112105    1.958330    2.063690
    4.400000    1.942009    1.893140    1.924440
    4.500000    1.675228    1.764127    1.770159
    4.600000    1.508231    1.797040    1.663147
    4.700000    1.396957    1.810009    1.593357
    4.800000    1.375604    1.774495    1.584326
    4.900000    1.383447    1.733181    1.628314
    5.000000    1.420809    1.762875    1.882002
    5.100000    1.533449    1.886499    2.055788
    5.200000    1.702939    2.068100    2.118660
    5.300000    1.909914    2.346719    2.289278
    5.400000    2.071373    2.548799    2.671974
    5.500000    2.165018    2.657131    2.939023
    5.600000    2.217224    2.771848    2.990254
```

### At 300 K, pattern 2, forward

The least gap on the mesh is 1.3918 eV. VASP printed these diagonal components:

```
  frequency dependent IMAGINARY DIELECTRIC FUNCTION (independent particle, no local field effects) density-density
     E(ev)      X         Y         Z
    1.000000    0.000000    0.000000    0.000000
    1.100000    0.000003    0.000008    0.000000
    1.200000    0.000532    0.001571    0.000077
    1.300000    0.013330    0.050686    0.003912
    1.400000    0.060489    0.294951    0.048682
    1.500000    0.127517    0.487228    0.193771
    1.600000    0.277065    0.685263    0.341278
    1.700000    0.444512    0.911165    0.447407
    1.800000    0.765685    0.980289    0.632128
    1.900000    1.420201    1.165277    1.133231
    2.000000    1.850213    1.412261    1.676121
    2.100000    2.105251    1.561606    2.097833
    2.200000    2.155384    1.703774    2.549075
    2.300000    1.881489    2.079731    2.625519
    2.400000    1.888496    2.789590    2.504088
    2.500000    2.195228    2.958556    2.558513
    2.600000    2.498635    2.974963    2.787698
    2.700000    2.766432    3.085435    3.473120
    2.800000    3.538232    3.365057    4.259578
    2.900000    4.429974    3.785577    4.392375
    3.000000    4.933911    4.194847    4.389824
    3.100000    4.969736    4.527556    4.315283
    3.200000    5.044056    4.892596    4.317082
    3.300000    5.233784    5.074323    4.390635
    3.400000    5.305286    4.964453    4.289298
    3.500000    5.396598    4.816027    4.274664
    3.600000    5.495352    4.457270    4.094740
    3.700000    5.441877    3.939512    3.598870
    3.800000    4.869276    3.545279    3.186831
    3.900000    4.205271    3.112487    2.889295
    4.000000    3.639218    2.766326    2.718651
    4.100000    3.081515    2.420493    2.614035
    4.200000    2.629770    2.189336    2.436337
    4.300000    2.309099    1.967375    2.264816
    4.400000    1.985797    1.726464    2.129337
    4.500000    1.866662    1.680564    1.961724
    4.600000    1.805345    1.826842    1.893415
    4.700000    1.669072    1.864633    1.845878
    4.800000    1.638519    1.822605    1.778744
    4.900000    1.731783    1.749270    1.739211
    5.000000    1.855815    1.862690    1.686812
    5.100000    1.932078    1.935411    1.774593
    5.200000    1.940491    2.021006    2.007454
    5.300000    2.029705    2.355170    2.316167
    5.400000    2.105040    2.642061    2.535056
    5.500000    2.256322    2.872618    2.692074
    5.600000    2.524820    2.979975    2.786407
```

### At 300 K, pattern 2, reversed

The least gap on the mesh is 1.2322 eV. VASP printed these diagonal components:

```
  frequency dependent IMAGINARY DIELECTRIC FUNCTION (independent particle, no local field effects) density-density
     E(ev)      X         Y         Z
    1.000000    0.000083    0.000032    0.000048
    1.100000    0.004755    0.001920    0.003046
    1.200000    0.046252    0.022468    0.040471
    1.300000    0.122781    0.072224    0.135683
    1.400000    0.364659    0.144393    0.219948
    1.500000    0.733121    0.388230    0.429989
    1.600000    0.849256    0.991550    0.856139
    1.700000    0.954505    1.684929    1.309736
    1.800000    1.150768    2.500417    1.758235
    1.900000    1.344674    3.110583    2.111234
    2.000000    1.619404    3.007496    2.521781
    2.100000    2.044373    2.849293    2.621886
    2.200000    2.456621    2.613130    2.707099
    2.300000    2.618186    2.291392    3.071114
    2.400000    2.698910    2.229040    3.177650
    2.500000    2.658893    2.322354    3.098336
    2.600000    2.831542    2.763723    3.359363
    2.700000    3.569299    3.435891    3.803094
    2.800000    4.612846    4.127666    4.302729
    2.900000    5.407403    4.824643    4.595392
    3.000000    5.753977    5.276364    4.862757
    3.100000    5.823687    5.332423    5.381324
    3.200000    5.616396    5.108577    5.694953
    3.300000    5.335081    4.806941    5.382985
    3.400000    5.125093    4.483763    5.165084
    3.500000    4.855897    4.091745    4.880018
    3.600000    4.454461    3.637637    4.331751
    3.700000    4.027060    3.277225    3.675268
    3.800000    3.609275    2.826305    3.074701
    3.900000    3.155210    2.450019    2.656528
    4.000000    2.787224    2.311070    2.480176
    4.100000    2.504418    2.274041    2.403413
    4.200000    2.244519    2.225158    2.343561
    4.300000    2.107541    2.255976    2.252455
    4.400000    1.884025    2.198210    2.124774
    4.500000    1.588223    1.991033    1.914106
    4.600000    1.418531    1.822073    1.683595
    4.700000    1.339034    1.810605    1.531219
    4.800000    1.340977    1.830245    1.486391
    4.900000    1.500504    1.893769    1.493303
    5.000000    1.630139    1.971140    1.545490
    5.100000    1.759598    2.007636    1.768903
    5.200000    1.795423    2.037939    1.963585
    5.300000    1.967224    2.269430    2.133094
    5.400000    2.221716    2.582680    2.254144
    5.500000    2.314530    2.680159    2.344619
    5.600000    2.500515    2.654536    2.498502
```

### The onset and the weight

VASP's data file has the same curves more finely. Averaged over the three directions, over steps of 0.02 eV, and over each pair of arrangements, they are:

```
E (eV), at rest, pattern 1, pattern 2
1.02 0.0000 0.0000 0.0001
1.04 0.0000 0.0000 0.0002
1.06 0.0000 0.0000 0.0004
1.08 0.0000 0.0000 0.0008
1.10 0.0000 0.0000 0.0017
1.12 0.0000 0.0000 0.0030
1.14 0.0000 0.0000 0.0052
1.16 0.0000 0.0001 0.0085
1.18 0.0000 0.0002 0.0129
1.20 0.0000 0.0004 0.0186
1.22 0.0000 0.0009 0.0256
1.24 0.0000 0.0019 0.0337
1.26 0.0000 0.0038 0.0430
1.28 0.0000 0.0071 0.0538
1.30 0.0000 0.0123 0.0666
1.32 0.0000 0.0202 0.0825
1.34 0.0000 0.0315 0.1023
1.36 0.0000 0.0467 0.1267
1.38 0.0000 0.0666 0.1558
1.40 0.0000 0.0917 0.1891
1.42 0.0000 0.1225 0.2256
1.44 0.0001 0.1597 0.2645
1.46 0.0004 0.2041 0.3053
1.48 0.0010 0.2560 0.3481
1.50 0.0023 0.3152 0.3935
1.52 0.0052 0.3812 0.4422
1.54 0.0109 0.4523 0.4943
1.56 0.0214 0.5266 0.5497
1.58 0.0394 0.6021 0.6075
1.60 0.0680 0.6771 0.6668
1.62 0.1105 0.7510 0.7264
1.64 0.1697 0.8238 0.7856
1.66 0.2471 0.8968 0.8439
1.68 0.3427 0.9712 0.9014
1.70 0.4544 1.0481 0.9588
1.72 0.5786 1.1283 1.0175
1.74 0.7106 1.2115 1.0794
1.76 0.8455 1.2967 1.1461
1.78 0.9789 1.3824 1.2191
1.80 1.1079 1.4672 1.2982
1.82 1.2317 1.5497 1.3823
1.84 1.3515 1.6289 1.4688
1.86 1.4701 1.7045 1.5546
1.88 1.5903 1.7761 1.6369
1.90 1.7139 1.8434 1.7138
1.92 1.8395 1.9057 1.7845
1.94 1.9629 1.9616 1.8492
1.96 2.0780 2.0088 1.9088
1.98 2.1785 2.0454 1.9637
2.00 2.2608 2.0696 2.0143
2.02 2.3250 2.0810 2.0606
2.04 2.3754 2.0813 2.1028
2.06 2.4191 2.0734 2.1415
2.08 2.4629 2.0611 2.1779
2.10 2.5112 2.0483 2.2134
2.12 2.5639 2.0374 2.2484
2.14 2.6164 2.0295 2.2827
2.16 2.6612 2.0242 2.3145
2.18 2.6904 2.0206 2.3421
2.20 2.6979 2.0180 2.3638
2.22 2.6810 2.0164 2.3798
2.24 2.6400 2.0170 2.3915
2.26 2.5774 2.0218 2.4016
2.28 2.4968 2.0324 2.4131
2.30 2.4023 2.0499 2.4282
2.32 2.2976 2.0742 2.4477
2.34 2.1869 2.1041 2.4713
2.36 2.0744 2.1382 2.4972
2.38 1.9647 2.1753 2.5234
2.40 1.8625 2.2150 2.5477
2.42 1.7722 2.2587 2.5686
2.44 1.6978 2.3082 2.5856
2.46 1.6425 2.3664 2.5999
2.48 1.6081 2.4351 2.6142
2.50 1.5955 2.5155 2.6325
2.52 1.6037 2.6073 2.6583
2.54 1.6311 2.7085 2.6946
2.56 1.6753 2.8165 2.7423
2.58 1.7345 2.9282 2.8012
2.60 1.8073 3.0406 2.8699
2.62 1.8929 3.1512 2.9475
2.64 1.9906 3.2579 3.0340
2.66 2.0993 3.3594 3.1303
2.68 2.2170 3.4550 3.2375
2.70 2.3420 3.5447 3.3562
2.72 2.4728 3.6290 3.4855
2.74 2.6090 3.7095 3.6224
2.76 2.7511 3.7883 3.7625
2.78 2.9005 3.8677 3.9010
2.80 3.0581 3.9502 4.0338
2.82 3.2238 4.0374 4.1586
2.84 3.3963 4.1297 4.2744
2.86 3.5724 4.2266 4.3816
2.88 3.7485 4.3265 4.4807
2.90 3.9205 4.4270 4.5721
2.92 4.0848 4.5254 4.6555
2.94 4.2390 4.6188 4.7304
2.96 4.3818 4.7043 4.7964
2.98 4.5135 4.7792 4.8532
3.00 4.6353 4.8416 4.9015
3.02 4.7494 4.8909 4.9423
3.04 4.8582 4.9279 4.9772
3.06 4.9647 4.9549 5.0076
3.08 5.0713 4.9749 5.0344
3.10 5.1800 4.9915 5.0581
3.12 5.2916 5.0076 5.0784
3.14 5.4061 5.0255 5.0945
3.16 5.5216 5.0463 5.1058
3.18 5.6357 5.0707 5.1117
3.20 5.7452 5.0983 5.1119
3.22 5.8473 5.1283 5.1066
3.24 5.9393 5.1590 5.0961
3.26 6.0187 5.1881 5.0806
3.28 6.0821 5.2129 5.0608
3.30 6.1257 5.2306 5.0371
3.32 6.1456 5.2390 5.0102
3.34 6.1393 5.2365 4.9811
3.36 6.1069 5.2228 4.9506
3.38 6.0519 5.1981 4.9196
3.40 5.9806 5.1628 4.8889
3.42 5.9001 5.1177 4.8583
3.44 5.8172 5.0631 4.8275
3.46 5.7368 4.9993 4.7952
3.48 5.6615 4.9269 4.7595
3.50 5.5919 4.8469 4.7187
3.52 5.5264 4.7607 4.6713
3.54 5.4622 4.6701 4.6164
3.56 5.3956 4.5766 4.5541
3.58 5.3228 4.4817 4.4855
3.60 5.2404 4.3863 4.4116
3.62 5.1460 4.2912 4.3337
3.64 5.0383 4.1975 4.2526
3.66 4.9173 4.1061 4.1687
3.68 4.7840 4.0181 4.0822
3.70 4.6404 3.9341 3.9932
3.72 4.4888 3.8543 3.9017
3.74 4.3318 3.7781 3.8080
3.76 4.1722 3.7045 3.7125
3.78 4.0130 3.6325 3.6158
3.80 3.8573 3.5610 3.5187
3.82 3.7082 3.4892 3.4224
3.84 3.5684 3.4164 3.3286
3.86 3.4397 3.3423 3.2391
3.88 3.3228 3.2668 3.1555
3.90 3.2175 3.1899 3.0786
3.92 3.1231 3.1123 3.0087
3.94 3.0387 3.0348 2.9453
3.96 2.9635 2.9585 2.8875
3.98 2.8968 2.8845 2.8340
4.00 2.8374 2.8140 2.7839
4.02 2.7841 2.7481 2.7360
4.04 2.7350 2.6878 2.6892
4.06 2.6883 2.6337 2.6427
4.08 2.6421 2.5864 2.5962
4.10 2.5951 2.5456 2.5497
4.12 2.5466 2.5105 2.5038
4.14 2.4969 2.4797 2.4595
4.16 2.4465 2.4517 2.4180
4.18 2.3968 2.4249 2.3797
4.20 2.3489 2.3984 2.3450
4.22 2.3042 2.3716 2.3132
4.24 2.2635 2.3444 2.2833
4.26 2.2274 2.3168 2.2541
4.28 2.1958 2.2884 2.2242
4.30 2.1681 2.2587 2.1927
4.32 2.1425 2.2270 2.1592
4.34 2.1168 2.1929 2.1237
4.36 2.0888 2.1562 2.0863
4.38 2.0570 2.1173 2.0476
4.40 2.0214 2.0774 2.0081
4.42 1.9834 2.0376 1.9687
4.44 1.9453 1.9995 1.9305
4.46 1.9096 1.9642 1.8946
4.48 1.8778 1.9324 1.8622
4.50 1.8501 1.9043 1.8340
4.52 1.8256 1.8796 1.8101
4.54 1.8026 1.8579 1.7900
4.56 1.7798 1.8382 1.7725
4.58 1.7566 1.8202 1.7567
4.60 1.7335 1.8038 1.7417
4.62 1.7114 1.7895 1.7271
4.64 1.6913 1.7781 1.7130
4.66 1.6731 1.7704 1.6998
4.68 1.6560 1.7671 1.6876
4.70 1.6386 1.7679 1.6768
4.72 1.6197 1.7715 1.6674
4.74 1.5984 1.7758 1.6596
4.76 1.5751 1.7783 1.6537
4.78 1.5508 1.7765 1.6503
4.80 1.5269 1.7691 1.6498
4.82 1.5048 1.7561 1.6524
4.84 1.4850 1.7384 1.6579
4.86 1.4678 1.7185 1.6657
4.88 1.4526 1.6987 1.6748
4.90 1.4385 1.6815 1.6847
4.92 1.4246 1.6688 1.6954
4.94 1.4105 1.6616 1.7076
4.96 1.3960 1.6604 1.7220
4.98 1.3816 1.6651 1.7391
5.00 1.3683 1.6752 1.7588
5.02 1.3577 1.6902 1.7805
5.04 1.3509 1.7099 1.8027
5.06 1.3492 1.7341 1.8244
5.08 1.3526 1.7631 1.8445
5.10 1.3605 1.7969 1.8630
5.12 1.3716 1.8354 1.8801
5.14 1.3843 1.8784 1.8971
5.16 1.3973 1.9247 1.9151
5.18 1.4096 1.9731 1.9359
5.20 1.4206 2.0218 1.9614
5.22 1.4300 2.0695 1.9929
5.24 1.4374 2.1152 2.0314
5.26 1.4432 2.1589 2.0765
5.28 1.4484 2.2011 2.1264
5.30 1.4555 2.2428 2.1784
5.32 1.4677 2.2846 2.2293
5.34 1.4893 2.3264 2.2766
5.36 1.5238 2.3674 2.3189
5.38 1.5739 2.4057 2.3564
5.40 1.6402 2.4396 2.3900
5.42 1.7219 2.4679 2.4208
5.44 1.8162 2.4899 2.4497
5.46 1.9195 2.5063 2.4770
5.48 2.0276 2.5185 2.5025
5.50 2.1368 2.5282 2.5267
5.52 2.2437 2.5373 2.5500
5.54 2.3460 2.5469 2.5738
5.56 2.4420 2.5579 2.5991
5.58 2.5303 2.5708 2.6270
5.60 2.6091 2.5855 2.6576
5.62 2.6768 2.6021 2.6901
5.64 2.7315 2.6206 2.7232
5.66 2.7721 2.6408 2.7552
```

Each is summed from zero, a row standing for 0.01 eV on either side, and the table gives the photon energy by which the area reaches each value. Areas are used since the mesh leaves spikes in the curve itself.

| Area under ε₂ from zero (eV) | Reached at rest by (eV) | At 300 K, pattern 1 (eV) | At 300 K, pattern 2 (eV) | Shift (meV) |
| --- | --- | --- | --- | --- |
| 0.01 | 1.656 | 1.442 | 1.356 | −257 ± 43 |
| 0.03 | 1.711 | 1.518 | 1.455 | −225 ± 31 |
| 0.1 | 1.797 | 1.637 | 1.603 | −177 ± 17 |
| 0.3 | 1.931 | 1.811 | 1.807 | −122 ± 2 |
| 1 | 2.220 | 2.171 | 2.170 | −50 ± 1 |
| 3 | 2.998 | 2.875 | 2.855 | −133 ± 10 |

The area in each window, in eV, shows how the motion changes the absorption there.

| Window (eV) | At rest | At 300 K |
| --- | --- | --- |
| 1.0 to 1.5 | 0.0001 | 0.0345 ± 0.0109 |
| 1.5 to 2.0 | 0.4448 | 0.6044 ± 0.0203 |
| 2.0 to 2.5 | 1.1431 | 1.1242 ± 0.0646 |
| 2.5 to 3.0 | 1.4196 | 1.8621 ± 0.0032 |
| 3.0 to 3.5 | 2.8218 | 2.5162 ± 0.0221 |
| 3.5 to 4.0 | 2.1166 | 1.8825 ± 0.0070 |
| 4.0 to 4.5 | 1.1465 | 1.1509 ± 0.0113 |
| 4.5 to 5.0 | 0.7942 | 0.8663 ± 0.0133 |
| 5.0 to 5.5 | 0.7580 | 1.0570 ± 0.0035 |

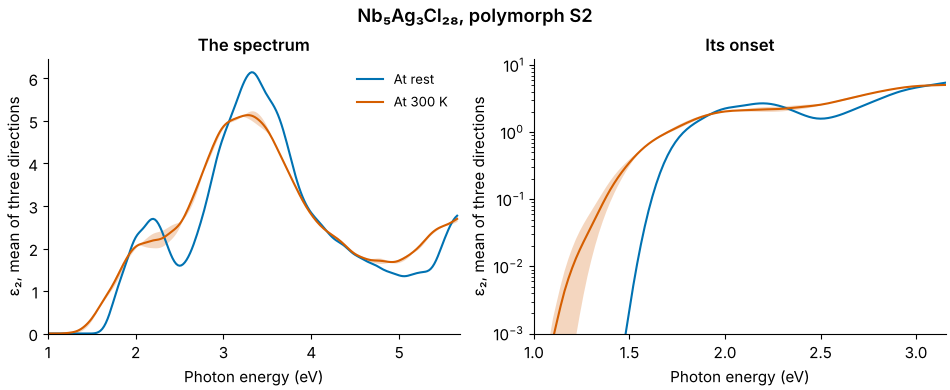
The imaginary part of the permittivity in a supercell of 72 atoms, at rest and displaced as at 300 K, on a linear and a logarithmic scale. The shading spans the two pairs of arrangements. Both curves have the same Gaussian smearing of 0.1 eV.

### Limits

The mesh's least gap at rest is 1.69 eV, against 1.67 eV at the wave vectors where the gap's shift is followed. A mesh this coarse can leave false peaks in either curve, and no finer one was tried.

The smallest areas can follow the smearing's tail and each arrangement's outermost levels, whose least gaps on the mesh are 1.39, 1.43, 1.39 and 1.23 eV. Those depend on the supercell's size, so these shifts aren't the gap's.

Electrons and holes don't interact, the gap is that of r²SCAN+rVV10, and spin–orbit coupling, thermal expansion and polar waves longer than the supercell are left out.

The bars are half the difference between two pairs of arrangements, and at least one in the last digit. They cover sampling alone, and two pairs can agree by chance.

The displacements are those of PET-MAD's harmonic phonons, and DFT's restoring work on them is 1.11 times the harmonic one.

### Wall time and hardware

VASP, r²SCAN+rVV10, self-consistent density and optical spectrum of a supercell of 72 atoms: 26 min of wall time in one run, on 60 virtual x86-64 CPUs of shared hosts, with one rank on each or on every other one
VASP, r²SCAN+rVV10, self-consistent density and optical spectrum of a supercell of 72 atoms: a median of 52 min of wall time each (39 to 63 over 4 runs, to the nearest minute), on 16 virtual x86-64 CPUs of shared hosts
